# Inelastic neutron scattering: K3Na7Li8Si6O3F36, polymorph F3

The nominal charges in K3Na7Li8Si6O3F36 are K +1, Na +1, Li +1, Si +4, O -2 and F -1.

The phonons here are calculated in the learned interatomic potential that was used for the structure search.

A neutron that creates a phonon loses that phonon's energy, so the scattering at each momentum transfer Q maps the spectrum. For one mode of angular frequency ω and eigenvector e, the strength is |Σ b·exp(−Q·U·Q/2)·(Q·e)/√m|²·(n + 1)·ħ/(2ω). Σ runs over the primitive cell's N atoms, b is the natural element's coherent scattering length in pymatgen's table, U the atom's mean square displacement, m its mass and n the mode's occupation. The dynamical matrix is taken at Q with the atoms' positions in its phases, so e already holds the phase factor through which the atoms interfere. S(Q, E) is the sum of the strengths in an energy bin, averaged over the directions of Q, and divided by N and by the bin's width. Modes under 0.1 THz are left out.

Polymorph F3 is an ensemble of orderings, and the values are those of ordering F3-1 (P1, 63 atoms) alone. It stands for 96% of the weight at 300 K, which is its own and that of any other orderings that weren't calculated and are assigned to it. It is periodic, so disorder among the sites isn't included.

## Polymorph F3

The phonons are the learned potential's, from a supercell of 3402 atoms. In each of 40 shells of Q, 0.25 1/Å thick, 100 vectors were drawn at random. The table gives S(Q, E) in thousandths of fm² per meV and atom, averaged over ranges of Q in 1/Å. Empty rows are skipped. Below the optical modes the scattering comes from few of the vectors, and is the least sure. Warming fills the low modes, but its thermal factor also weakens every one-phonon line, so the warm spectrum can lie under the cold one at high energies.

| Energy (meV) | 20 K, Q 0 to 2 | 20 K, Q 2 to 4 | 20 K, Q 4 to 6 | 20 K, Q 6 to 8 | 20 K, Q 8 to 10 | 300 K, Q 2 to 10 |
| --- | --- | --- | --- | --- | --- | --- |
| 0.0 to 2.6 | 0.6 | 10.4 | 31.3 | 34.2 | 83.1 | 183.2 |
| 2.6 to 5.2 | 1.7 | 31.9 | 71.1 | 117.8 | 176.3 | 256.0 |
| 5.2 to 7.8 | 2.4 | 38.6 | 90.8 | 143.5 | 217.1 | 238.5 |
| 7.8 to 10.4 | 2.4 | 36.3 | 85.1 | 135.4 | 206.6 | 175.3 |
| 10.4 to 13.0 | 2.4 | 35.1 | 83.4 | 129.5 | 203.8 | 144.9 |
| 13.0 to 15.6 | 2.0 | 26.7 | 62.9 | 103.3 | 160.1 | 99.3 |
| 15.6 to 18.2 | 1.9 | 22.8 | 51.9 | 87.6 | 129.5 | 75.0 |
| 18.2 to 20.8 | 1.8 | 17.9 | 42.7 | 71.6 | 108.3 | 56.0 |
| 20.8 to 23.4 | 1.6 | 14.0 | 33.5 | 55.7 | 84.1 | 40.7 |
| 23.4 to 26.1 | 1.2 | 11.2 | 26.3 | 44.4 | 67.5 | 30.4 |
| 26.1 to 28.7 | 1.4 | 13.3 | 32.6 | 55.0 | 80.4 | 34.3 |
| 28.7 to 31.3 | 1.5 | 11.1 | 28.2 | 47.7 | 67.4 | 28.7 |
| 31.3 to 33.9 | 1.1 | 7.3 | 18.2 | 31.0 | 44.7 | 18.2 |
| 33.9 to 36.5 | 1.4 | 11.2 | 29.2 | 48.5 | 71.5 | 25.7 |
| 36.5 to 39.1 | 1.4 | 10.7 | 26.4 | 45.3 | 66.9 | 24.0 |
| 39.1 to 41.7 | 0.9 | 5.4 | 13.5 | 23.6 | 33.3 | 12.5 |
| 41.7 to 44.3 | 0.5 | 2.7 | 7.4 | 12.7 | 17.5 | 6.6 |
| 44.3 to 46.9 | 1.3 | 7.2 | 19.3 | 34.5 | 48.1 | 15.7 |
| 46.9 to 49.5 | 1.3 | 5.2 | 14.5 | 25.7 | 34.4 | 11.0 |
| 49.5 to 52.1 | 1.1 | 4.2 | 12.4 | 22.3 | 30.5 | 9.7 |
| 52.1 to 54.7 | 0.4 | 2.3 | 6.4 | 10.9 | 14.8 | 5.1 |
| 54.7 to 57.3 | 1.6 | 7.2 | 21.3 | 37.2 | 52.8 | 16.5 |
| 57.3 to 59.9 | 1.2 | 7.4 | 21.4 | 37.3 | 51.5 | 16.8 |
| 59.9 to 62.5 | 0.9 | 6.6 | 16.9 | 30.2 | 42.1 | 14.0 |
| 62.5 to 65.1 | 0.4 | 2.6 | 7.1 | 11.7 | 16.5 | 5.4 |
| 65.1 to 67.7 | 0.7 | 3.9 | 12.1 | 20.8 | 29.0 | 9.4 |
| 67.7 to 70.3 | 0.6 | 2.8 | 8.3 | 15.1 | 20.6 | 6.9 |
| 70.3 to 73.0 | 0.2 | 1.0 | 3.1 | 5.4 | 7.2 | 2.4 |
| 73.0 to 75.6 | 0.1 | 0.4 | 1.1 | 2.0 | 3.0 | 0.9 |
| 75.6 to 78.2 | 0.7 | 1.9 | 6.1 | 11.9 | 15.6 | 5.0 |
| 78.2 to 80.8 | 0.6 | 1.7 | 5.0 | 9.3 | 12.6 | 4.1 |
| 80.8 to 83.4 | 0.3 | 0.9 | 2.7 | 5.2 | 6.6 | 2.3 |
| 83.4 to 86.0 | 0.0 | 0.4 | 0.8 | 1.9 | 2.6 | 0.8 |
| 86.0 to 88.6 | 0.2 | 1.4 | 2.6 | 5.5 | 7.9 | 2.6 |
| 88.6 to 91.2 | 0.2 | 1.6 | 2.6 | 6.0 | 7.9 | 2.7 |
| 91.2 to 93.8 | 0.2 | 1.6 | 2.6 | 6.1 | 7.8 | 2.7 |
| 93.8 to 96.4 | 0.2 | 1.0 | 1.9 | 4.2 | 5.7 | 1.9 |
| 96.4 to 99.0 | 0.1 | 1.1 | 2.0 | 4.5 | 6.0 | 2.0 |
| 99.0 to 101.6 | 0.1 | 0.5 | 0.8 | 1.8 | 2.6 | 0.8 |
| 101.6 to 104.2 | 0.0 | 0.3 | 0.5 | 1.1 | 1.4 | 0.5 |
| 117.2 to 119.9 | 0.1 | 0.4 | 1.0 | 2.0 | 2.7 | 1.0 |
| 119.9 to 122.5 | 0.2 | 1.0 | 2.3 | 4.6 | 6.4 | 2.0 |
| 122.5 to 125.1 | 0.1 | 0.4 | 0.9 | 1.9 | 2.8 | 0.9 |
| 125.1 to 127.7 | 0.0 | 0.0 | 0.0 | 0.0 | 0.0 | 0.0 |

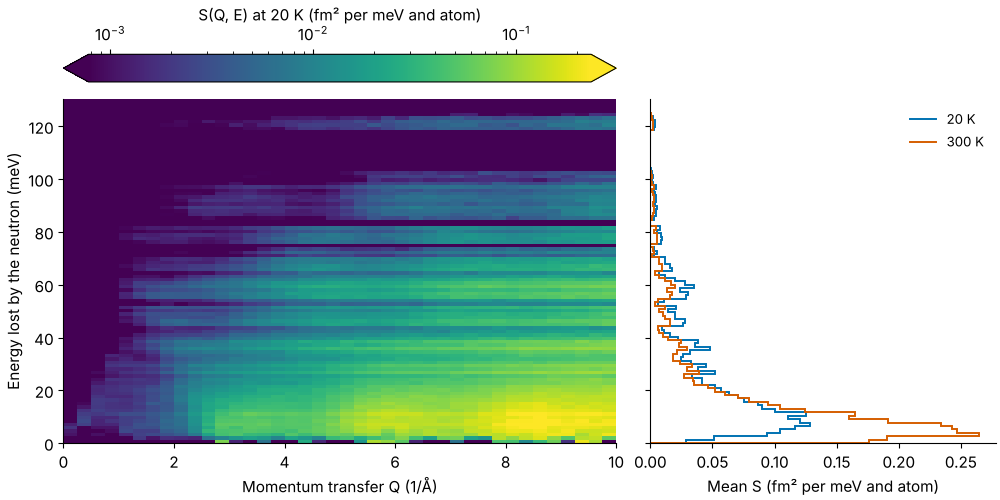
The coherent one-phonon scattering by a powder of F3 at 20 K (left, on a logarithmic scale), and its mean over Q from 2 to 10 1/Å at two temperatures (right). The speckle comes from sampling 100 vectors in each shell of Q.

These are the peaks of the mean spectrum at 20 K. A peak is a bin, 1.30 meV wide, that stands over three combined standard errors above the dip between it and any higher one. The search starts after the first bin that lies wholly above 0.1 THz, and at most the ten highest are listed.

| Energy (meV) | THz | S (fm² per meV and atom) | Standard error of S over ten batches of directions |
| --- | --- | --- | --- |
| 7.2 | 1.73 | 0.1289 | ±0.0014 |
| 11.1 | 2.68 | 0.1255 | ±0.0013 |
| 26.7 | 6.46 | 0.0521 | ±0.0007 |
| 29.3 | 7.09 | 0.0448 | ±0.0004 |
| 35.8 | 8.66 | 0.0479 | ±0.0004 |
| 46.2 | 11.18 | 0.0281 | ±0.0003 |
| 51.5 | 12.44 | 0.0209 | ±0.0002 |
| 56.7 | 13.70 | 0.0306 | ±0.0005 |
| 59.3 | 14.33 | 0.0349 | ±0.0005 |
| 65.8 | 15.91 | 0.0170 | ±0.0003 |

## Limits

As a test, six supercells were drawn from the harmonic phonons' own distribution of displacements, with zero-point motion. This is the rms force that the harmonic constants miss in them, as a share of the whole, at the first of 100, 300 and 600 K where it passes 40%. The test's supercell is smaller than the phonons', and has harmonic constants of its own. A large share need not shift an element's mean frequency much.

| T (K) | All atoms of F3 | Li | O | F | Na | Si | K |
| --- | --- | --- | --- | --- | --- | --- | --- |
| 300 | 36% | 57% | 27% | 40% | 46% | 22% | 48% |
| 600 | 50% | 71% | 38% | 54% | 64% | 29% | 78% |

The bars cover the sampling alone. Incoherent scattering, absorption, scattering by several phonons and the modes' widths are left out, as is which Q and E an instrument can reach. In F3 50% of the rms force at 600 K isn't harmonic, so its values at that temperature and above are rough. For Li in F3 57% of the rms force isn't harmonic at 300 K, so that element's motion is rough from there. No separate long-range electric term is added to the phonons, so the splitting of longitudinal from transverse optical modes is missing at Γ and rough near it.
